# Raman spectra of a single crystal: AlAsXeO5, polymorph S16

The nominal charges in AlAsXeO5 are Al +3, As +5, Xe +2 and O -2.

The modes are from r²SCAN+rVV10, and the response to a field from HSE06, in our DFT code. The log of the vibrations tells of the spins.

A single crystal shows a mode's Raman tensor entry by entry. With the laser polarised along i and the analyser along j, a line's area goes as the square of the entry ij, summed over a degenerate mode's partners, times (ν₀ − ν)⁴ (n + 1)/ν, as in a powder. So turning the crystal sorts the lines by symmetry. The tensors are those calculated for the Raman spectrum, in the Cartesian axes of the relaxed cell, and are printed in its log.

The largest area is that of the mode at 335 cm⁻¹ (A1) in the geometry zz, where the squared entry is 3.0864 Å⁴/amu. With that as 100, at 532 nm and 300 K, the areas are:

| cm⁻¹ | Symmetry | xx | yy | zz | yz | xz | xy |
| --- | --- | --- | --- | --- | --- | --- | --- |
| 14.3 | E | 0.3 | 0.3 | 0.0 | 0.8 | 0.8 | 0.3 |
| 18.0 | A1 | 0.4 | 0.4 | 1.6 | 0.0 | 0.0 | 0.0 |
| 18.2 | E | 8.1 | 8.1 | 0.0 | 0.0 | 0.0 | 8.1 |
| 23.2 | A1 | 0.0 | 0.0 | 0.0 | 0.0 | 0.0 | 0.0 |
| 29.9 | E | 0.2 | 0.2 | 0.0 | 0.7 | 0.7 | 0.2 |
| 31.5 | E | 14.0 | 14.0 | 0.0 | 0.0 | 0.0 | 14.0 |
| 36.2 | E | 2.3 | 2.3 | 0.0 | 0.0 | 0.0 | 2.3 |
| 39.3 | A1 | 0.4 | 0.4 | 0.7 | 0.0 | 0.0 | 0.0 |
| 42.2 | A1 | 0.0 | 0.0 | 0.0 | 0.0 | 0.0 | 0.0 |
| 48.2 | A1 | 0.0 | 0.0 | 0.0 | 0.0 | 0.0 | 0.0 |
| 77.7 | A1 | 0.0 | 0.0 | 0.0 | 0.0 | 0.0 | 0.0 |
| 78.2 | A1 | 0.0 | 0.0 | 0.0 | 0.0 | 0.0 | 0.0 |
| 83.9 | E | 1.6 | 1.6 | 0.0 | 27.7 | 27.7 | 1.6 |
| 84.1 | E | 0.0 | 0.0 | 0.0 | 0.1 | 0.1 | 0.0 |
| 107.6 | E | 0.0 | 0.0 | 0.0 | 0.0 | 0.0 | 0.0 |
| 107.7 | E | 0.0 | 0.0 | 0.0 | 0.0 | 0.0 | 0.0 |
| 111.1 | E | 0.0 | 0.0 | 0.0 | 8.6 | 8.6 | 0.0 |
| 111.1 | E | 0.0 | 0.0 | 0.0 | 68.0 | 68.0 | 0.0 |
| 122.0 | E | 0.0 | 0.0 | 0.0 | 0.0 | 0.0 | 0.0 |
| 122.2 | E | 0.6 | 0.6 | 0.0 | 0.0 | 0.0 | 0.6 |
| 186.8 | E | 0.0 | 0.0 | 0.0 | 0.0 | 0.0 | 0.0 |
| 186.8 | E | 0.0 | 0.0 | 0.0 | 0.0 | 0.0 | 0.0 |
| 195.4 | A1 | 11.8 | 11.8 | 4.1 | 0.0 | 0.0 | 0.0 |
| 195.9 | A1 | 0.0 | 0.0 | 0.0 | 0.0 | 0.0 | 0.0 |
| 303.6 | E | 0.0 | 0.0 | 0.0 | 0.0 | 0.0 | 0.0 |
| 303.6 | E | 0.0 | 0.0 | 0.0 | 0.0 | 0.0 | 0.0 |
| 314.1 | E | 0.0 | 0.0 | 0.0 | 0.0 | 0.0 | 0.0 |
| 314.4 | E | 18.0 | 18.0 | 0.0 | 0.0 | 0.0 | 18.0 |
| 317.9 | E | 0.0 | 0.0 | 0.0 | 0.0 | 0.0 | 0.0 |
| 318.1 | E | 0.0 | 0.0 | 0.0 | 0.0 | 0.0 | 0.0 |
| 334.6 | A1 | 19.7 | 19.7 | 100.0 | 0.0 | 0.0 | 0.0 |
| 334.9 | A1 | 0.0 | 0.0 | 0.2 | 0.0 | 0.0 | 0.0 |
| 362.1 | E | 1.3 | 1.3 | 0.0 | 7.5 | 7.5 | 1.3 |
| 362.1 | E | 0.1 | 0.1 | 0.0 | 0.4 | 0.4 | 0.1 |
| 449.9 | A1 | 0.0 | 0.0 | 0.0 | 0.0 | 0.0 | 0.0 |
| 450.2 | A1 | 0.0 | 0.0 | 0.0 | 0.0 | 0.0 | 0.0 |
| 530.6 | A1 | 0.0 | 0.0 | 0.0 | 0.0 | 0.0 | 0.0 |
| 561.4 | A1 | 0.0 | 0.0 | 0.0 | 0.0 | 0.0 | 0.0 |
| 602.6 | E | 0.0 | 0.0 | 0.0 | 0.0 | 0.0 | 0.0 |
| 603.0 | E | 0.5 | 0.5 | 0.0 | 0.3 | 0.3 | 0.5 |
| 603.1 | E | 0.0 | 0.0 | 0.0 | 0.0 | 0.0 | 0.0 |
| 603.6 | E | 2.0 | 2.0 | 0.0 | 1.2 | 1.2 | 2.0 |
| 643.4 | A1 | 0.1 | 0.1 | 0.1 | 0.0 | 0.0 | 0.0 |
| 643.5 | A1 | 28.9 | 28.9 | 17.1 | 0.0 | 0.0 | 0.0 |
| 947.5 | E | 0.3 | 0.3 | 0.0 | 0.1 | 0.1 | 0.3 |
| 947.5 | E | 2.8 | 2.8 | 0.0 | 1.0 | 1.0 | 2.8 |
| 947.6 | E | 1.4 | 1.4 | 0.0 | 0.5 | 0.5 | 1.4 |
| 947.7 | E | 0.1 | 0.1 | 0.0 | 0.0 | 0.0 | 0.1 |
| 984.6 | A1 | 6.2 | 6.2 | 0.2 | 0.0 | 0.0 | 0.0 |
| 984.6 | A1 | 0.4 | 0.4 | 0.0 | 0.0 | 0.0 | 0.0 |
| 1031.1 | A1 | 28.7 | 28.7 | 8.9 | 0.0 | 0.0 | 0.0 |
| 1031.1 | A1 | 0.5 | 0.5 | 0.2 | 0.0 | 0.0 | 0.0 |
| 1032.5 | A1 | 0.0 | 0.0 | 0.0 | 0.0 | 0.0 | 0.0 |
| 1033.8 | A1 | 0.0 | 0.0 | 0.0 | 0.0 | 0.0 | 0.0 |
| 1085.4 | A1 | 0.0 | 0.0 | 0.0 | 0.0 | 0.0 | 0.0 |
| 1116.0 | A1 | 0.0 | 0.0 | 0.0 | 0.0 | 0.0 | 0.0 |
| 1589.7 | A1 | 4.2 | 4.2 | 13.6 | 0.0 | 0.0 | 0.0 |
| 1589.8 | A1 | 2.8 | 2.8 | 9.1 | 0.0 | 0.0 | 0.0 |

The polar modes' values are for transverse waves, and a geometry that makes a longitudinal or an oblique wave would shift them.

The Raman tensors are static ones, which hold for a laser well below the crystal's electronic transitions. On its k-mesh, r²SCAN+rVV10 gives a gap of 2.36 eV and a smallest direct gap of 2.38 eV. The HSE06 run for the field gives a gap of 3.58 eV on its own mesh. The laser's 2.33 eV is 0.03 eV below the smallest calculated gap, where the approach to resonance can already strengthen some lines more than others.

These gaps are only a guide to where absorption starts, since semilocal functionals tend to make gaps too small, a k-mesh can miss the band edges, and excitons are left out. The modes' frequencies and symmetries don't depend on the laser, but the strengths are those of scattering far from resonance, and a spectrum measured with this laser may have different ones.

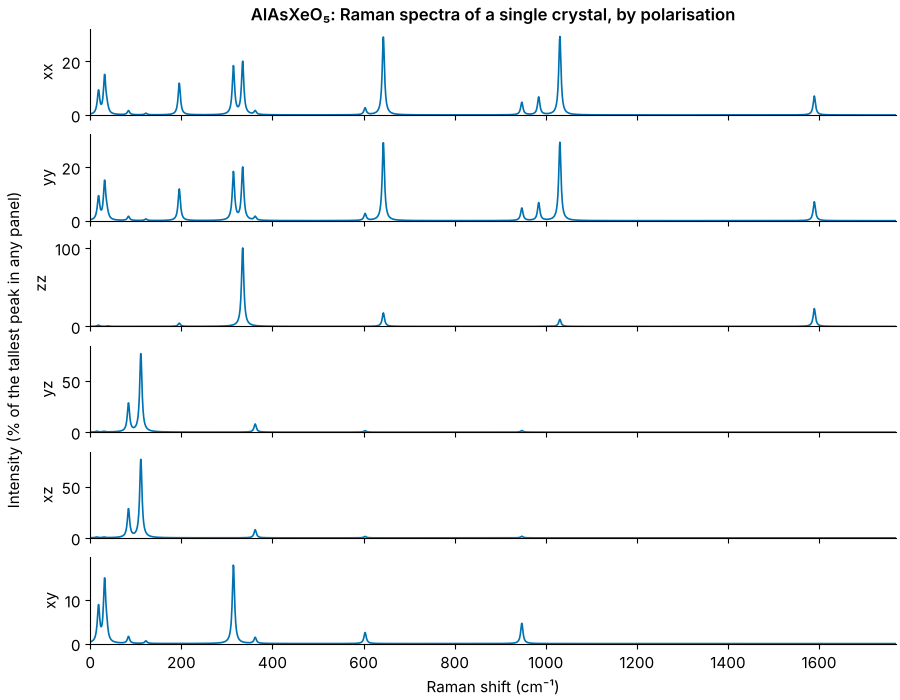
The Raman spectra of a single crystal of polymorph S16 of AlAsXeO5 at 532 nm and 300 K, with resonance left out. Each panel's two letters are the Cartesian axes along which the incoming and the scattered light are polarised, and each has its own scale. Lines are drawn 6 cm⁻¹ wide.
